# Carrier masses and polarons: KRbTa3AuO9, polymorph F1

The bands are VASP's, in r²SCAN, with a Hubbard U where the polymorph has one.

The nominal charges in KRbTa3AuO9 are K +1, Rb +1, Ta +5, Au +1 and O -2.

## Carrier masses and polarons of KRbTa3AuO9 (F1)

The values are those of one ordering, F1-1, which stands for 68% of the polymorph at 300 K. The other orderings are left out, and so is the scattering by disorder.

### The bands

The cell, in Å, is the one relaxed in r²SCAN+rVV10, with 60 atoms. Tensors below are in its Cartesian frame, directions in square brackets are the nearest short multiples of its vectors, within 8°, and k-points are fractions of its reciprocal vectors.

```
    9.4786    -0.0251     0.0096
   -4.7479     8.7223    -0.0142
    0.0141    -2.7438    11.3157
```

The density was found in r²SCAN without spin–orbit coupling, in VASP, with plane waves to 500 eV on a 3×3×3 mesh. rVV10, which serves the forces, is left out.

VASP printed these iterations, with the energy, its change and the residuals:

```
       N       E                     dE             d eps       ncg     rms          rms(c)
DAV:   1    -0.128637980140E+04   -0.12864E+04   -0.20422E+01 13720   0.183E+01    0.132E+02
DAV:   2    -0.128577960197E+04    0.60020E+00   -0.33440E+00 15570   0.980E+00    0.802E+01
DAV:   3    -0.128577140997E+04    0.81920E-02   -0.12241E+00 15600   0.557E+00    0.603E+00
DAV:   4    -0.128572382706E+04    0.47583E-01   -0.31529E-01 16020   0.306E+00    0.386E+00
DAV:   5    -0.128571995560E+04    0.38715E-02   -0.11005E-01 17070   0.130E+00    0.206E+00
DAV:   6    -0.128571946541E+04    0.49020E-03   -0.12689E-02 17110   0.547E-01    0.804E-01
DAV:   7    -0.128571917640E+04    0.28901E-03   -0.42736E-03 16480   0.349E-01    0.371E-01
DAV:   8    -0.128571915707E+04    0.19334E-04   -0.12222E-03 12710   0.137E-01    0.314E-01
DAV:   9    -0.128571895058E+04    0.20648E-03   -0.35595E-04  8050   0.145E-01    0.153E-01
DAV:  10    -0.128571901273E+04   -0.62148E-04   -0.13249E-03 12570   0.121E-01    0.949E-02
DAV:  11    -0.128571899570E+04    0.17034E-04   -0.10833E-04  6720   0.855E-02    0.575E-02
DAV:  12    -0.128571899536E+04    0.33696E-06   -0.79349E-05  6720   0.587E-02
   1 F= -.12857190E+04 E0= -.12857190E+04  d E =-.101195E-13
```

Transport needs the bands' slopes within a few kT of each edge, which a uniform mesh smooths over where a valley is narrow. So the levels were found on a 6×6×4 mesh, and its spacing was then halved, up to three times, wherever a band bends sharply near an edge. That gave 83 distinct k-points, 76 of them on the uniform mesh. 7 valence and 12 conduction bands come within 1.2 eV of the edges, and BoltzTraP2 fitted each by a Fourier series that reaches 94 Å in real space. The density, the levels and the fit took 7253 s on 60 CPUs (AMD EPYC).

These are the levels in eV that VASP returned at those k-points, beginning with the nearest to either edge. V1 is the highest valence level and C1 the lowest conduction level.

| k | V3 | V2 | V1 | C1 | C2 | C3 |
| --- | --- | --- | --- | --- | --- | --- |
| (0.5, 0.5, 0) | 3.0116 | 3.5521 | 3.8482 | 6.3111 | 6.5221 | 6.7642 |
| (0, 0, 0.5) | 3.0096 | 3.5460 | 3.8909 | 6.4356 | 6.5479 | 6.6316 |
| (0, 0, 0.25) | 3.0084 | 3.5453 | 3.8902 | 6.4347 | 6.5290 | 6.6164 |
| (0, 0, 0) | 3.0063 | 3.5448 | 3.8893 | 6.4358 | 6.5068 | 6.6201 |
| (0.5, 0.5, 0.25) | 3.0172 | 3.5563 | 3.8501 | 6.3196 | 6.5203 | 6.7673 |
| (0.167, −0.167, 0.5) | 3.0124 | 3.5497 | 3.8814 | 6.4040 | 6.5465 | 6.6409 |
| (0.167, −0.167, −0.25) | 3.0088 | 3.5463 | 3.8807 | 6.4021 | 6.5444 | 6.6567 |
| (0.167, −0.167, 0.25) | 3.0123 | 3.5497 | 3.8798 | 6.3918 | 6.5363 | 6.6077 |
| (0.5, 0.333, 0) | 3.0146 | 3.5429 | 3.8429 | 6.3228 | 6.5228 | 6.7319 |
| (0.167, −0.167, 0) | 3.0074 | 3.5463 | 3.8791 | 6.3894 | 6.5332 | 6.6273 |
| (0.167, 0, −0.25) | 3.0085 | 3.5383 | 3.8767 | 6.4228 | 6.5148 | 6.6286 |
| (0.167, 0, 0.5) | 3.0134 | 3.5401 | 3.8763 | 6.4239 | 6.5313 | 6.6212 |
| (0.167, 0, 0) | 3.0076 | 3.5370 | 3.8744 | 6.4229 | 6.4965 | 6.6049 |
| (0.167, 0, 0.25) | 3.0136 | 3.5388 | 3.8740 | 6.4230 | 6.5153 | 6.6000 |
| (0.5, 0.5, 0.5) | 3.0200 | 3.5607 | 3.8521 | 6.3284 | 6.5184 | 6.7703 |
| (0, 0.167, 0.5) | 3.0082 | 3.5444 | 3.8733 | 6.4167 | 6.5618 | 6.6414 |
| (0, 0.167, −0.25) | 3.0058 | 3.5443 | 3.8732 | 6.4127 | 6.5429 | 6.6216 |
| (0.5, 0.333, 0.25) | 3.0187 | 3.5462 | 3.8442 | 6.3294 | 6.5224 | 6.7645 |
| (0, 0.167, 0.25) | 3.0074 | 3.5414 | 3.8712 | 6.4167 | 6.5711 | 6.6573 |
| (0, 0.167, 0) | 3.0041 | 3.5413 | 3.8711 | 6.4123 | 6.5553 | 6.6413 |
| (0.5, 0.333, −0.25) | 3.0218 | 3.5475 | 3.8449 | 6.3332 | 6.5200 | 6.7146 |
| (0.333, 0.5, 0.25) | 3.0161 | 3.5521 | 3.8405 | 6.3351 | 6.5224 | 6.7596 |
| (0.333, −0.333, 0) | 3.0100 | 3.5500 | 3.8585 | 6.3352 | 6.5240 | 6.7303 |
| (0.333, −0.333, 0.25) | 3.0163 | 3.5549 | 3.8598 | 6.3371 | 6.5244 | 6.7082 |
| (0.333, 0.5, 0) | 3.0115 | 3.5476 | 3.8395 | 6.3375 | 6.5231 | 6.7734 |
| (0.333, −0.167, 0.5) | 3.0206 | 3.5434 | 3.8628 | 6.3762 | 6.5270 | 6.6310 |
| (0.333, −0.167, −0.25) | 3.0147 | 3.5392 | 3.8623 | 6.3683 | 6.5264 | 6.6434 |
| (0.5, 0.333, 0.5) | 3.0231 | 3.5509 | 3.8461 | 6.3400 | 6.5193 | 6.7374 |
| (0.333, −0.333, 0.5) | 3.0176 | 3.5570 | 3.8619 | 6.3511 | 6.5247 | 6.7482 |
| (0.333, −0.167, 0.25) | 3.0202 | 3.5417 | 3.8609 | 6.3657 | 6.5217 | 6.6028 |
| (0.333, −0.333, −0.25) | 3.0136 | 3.5520 | 3.8607 | 6.3490 | 6.5246 | 6.7717 |
| (0.333, −0.167, 0) | 3.0123 | 3.5375 | 3.8603 | 6.3571 | 6.5206 | 6.6160 |
| (0.167, −0.333, 0.5) | 3.0105 | 3.5522 | 3.8569 | 6.3814 | 6.5406 | 6.7363 |
| (0.167, −0.333, −0.25) | 3.0085 | 3.5477 | 3.8553 | 6.3902 | 6.5419 | 6.7635 |
| (0.333, 0.5, 0.5) | 3.0185 | 3.5553 | 3.8432 | 6.3468 | 6.5228 | 6.7668 |
| (0.167, −0.333, 0.25) | 3.0092 | 3.5510 | 3.8552 | 6.3693 | 6.5346 | 6.7060 |
| (0.167, −0.333, 0) | 3.0056 | 3.5465 | 3.8536 | 6.3780 | 6.5370 | 6.7381 |
| (0.333, 0.5, −0.25) | 3.0165 | 3.5507 | 3.8421 | 6.3490 | 6.5237 | 6.7806 |
| (0.167, 0.167, −0.25) | 3.0063 | 3.5305 | 3.8476 | 6.4191 | 6.5243 | 6.6356 |
| (0.167, 0.167, 0.5) | 3.0118 | 3.5327 | 3.8468 | 6.4147 | 6.5337 | 6.6414 |
| (0.333, 0, −0.25) | 3.0161 | 3.5243 | 3.8460 | 6.4087 | 6.4804 | 6.6198 |
| (0.333, 0, 0.5) | 3.0225 | 3.5281 | 3.8457 | 6.4128 | 6.4872 | 6.6154 |
| (0.333, 0.333, 0.25) | 3.0198 | 3.5363 | 3.8224 | 6.3569 | 6.5227 | 6.7343 |
| (0.167, 0.167, 0) | 3.0056 | 3.5276 | 3.8444 | 6.4153 | 6.5409 | 6.6465 |
| (0.333, 0, 0) | 3.0138 | 3.5215 | 3.8437 | 6.4090 | 6.4637 | 6.6070 |
| (0.167, 0.167, 0.25) | 3.0124 | 3.5298 | 3.8436 | 6.4115 | 6.5485 | 6.6493 |
| (0.333, 0, 0.25) | 3.0220 | 3.5252 | 3.8434 | 6.4130 | 6.4723 | 6.6024 |
| (0.5, 0.167, 0) | 3.0182 | 3.5238 | 3.8327 | 6.3596 | 6.5028 | 6.6207 |
| (0.333, 0.333, 0) | 3.0150 | 3.5325 | 3.8224 | 6.3602 | 6.5258 | 6.7355 |
| (0.5, 0.167, 0.25) | 3.0223 | 3.5272 | 3.8336 | 6.3633 | 6.5089 | 6.6351 |
| (0, 0.333, 0.5) | 3.0039 | 3.5412 | 3.8373 | 6.3942 | 6.5598 | 6.7161 |
| (0, 0.333, −0.25) | 3.0013 | 3.5396 | 3.8366 | 6.3934 | 6.5573 | 6.7068 |
| (0.333, 0.333, 0.5) | 3.0219 | 3.5398 | 3.8253 | 6.3660 | 6.5211 | 6.7174 |
| (0.5, 0.167, 0.5) | 3.0271 | 3.5315 | 3.8350 | 6.3752 | 6.5056 | 6.6249 |
| (0, 0.333, 0.25) | 3.0047 | 3.5379 | 3.8344 | 6.4032 | 6.5718 | 6.7523 |
| (0.5, 0.167, −0.25) | 3.0254 | 3.5280 | 3.8341 | 6.3719 | 6.4993 | 6.6113 |
| (0, 0.333, 0) | 3.0003 | 3.5361 | 3.8337 | 6.4024 | 6.5711 | 6.7403 |
| (0.333, 0.333, −0.25) | 3.0198 | 3.5359 | 3.8252 | 6.3694 | 6.5244 | 6.7153 |
| (0.417, 0, 0) | 3.0174 | 3.5159 | 3.8321 | 6.4118 | 6.4429 | 6.6146 |
| (0.417, 0, 0.125) | 3.0205 | 3.5172 | 3.8319 | 6.4154 | 6.4423 | 6.6103 |
| (0.5, 0, 0.5) | 3.0280 | 3.5218 | 3.8298 | 6.4181 | 6.4555 | 6.6172 |
| (0.5, 0.083, −0.125) | 3.0214 | 3.5178 | 3.8295 | 6.3942 | 6.4621 | 6.6067 |
| (0.167, 0.5, 0.25) | 3.0087 | 3.5426 | 3.8238 | 6.3726 | 6.5386 | 6.7686 |
| (0.5, 0.083, 0) | 3.0188 | 3.5165 | 3.8291 | 6.3881 | 6.4655 | 6.6121 |
| (0.5, 0, 0.25) | 3.0246 | 3.5178 | 3.8288 | 6.4174 | 6.4439 | 6.6173 |
| (0.5, 0, 0.125) | 3.0208 | 3.5150 | 3.8281 | 6.4182 | 6.4338 | 6.6186 |
| (0.417, 0.083, −0.125) | 3.0191 | 3.5162 | 3.8279 | 6.4113 | 6.4535 | 6.6189 |
| (0.5, 0, 0) | 3.0189 | 3.5138 | 3.8278 | 6.4200 | 6.4279 | 6.6198 |
| (0.333, 0.167, −0.25) | 3.0183 | 3.5223 | 3.8275 | 6.4076 | 6.4923 | 6.6279 |
| (0.333, 0.167, 0.5) | 3.0227 | 3.5261 | 3.8270 | 6.4034 | 6.4963 | 6.6328 |
| (0.417, 0.083, 0) | 3.0179 | 3.5152 | 3.8270 | 6.4054 | 6.4562 | 6.6227 |
| (0.167, 0.5, 0.5) | 3.0092 | 3.5449 | 3.8266 | 6.3759 | 6.5403 | 6.7647 |
| (0.167, 0.5, −0.25) | 3.0083 | 3.5411 | 3.8253 | 6.3875 | 6.5475 | 6.7866 |
| (0.333, 0.167, 0) | 3.0149 | 3.5189 | 3.8247 | 6.3984 | 6.4976 | 6.6366 |
| (0.333, 0.167, 0.25) | 3.0215 | 3.5226 | 3.8243 | 6.3950 | 6.5009 | 6.6405 |
| (0.167, 0.5, 0) | 3.0052 | 3.5388 | 3.8226 | 6.3840 | 6.5460 | 6.7901 |
| (0.167, 0.333, 0.5) | 3.0099 | 3.5350 | 3.8216 | 6.3924 | 6.5408 | 6.7106 |
| (0.167, 0.333, −0.25) | 3.0065 | 3.5320 | 3.8216 | 6.3989 | 6.5498 | 6.7107 |
| (0, 0.5, 0.5) | 3.0008 | 3.5397 | 3.8189 | 6.3842 | 6.5576 | 6.7676 |
| (0.167, 0.333, 0) | 3.0051 | 3.5292 | 3.8181 | 6.3991 | 6.5587 | 6.7324 |
| (0.167, 0.333, 0.25) | 3.0107 | 3.5322 | 3.8180 | 6.3926 | 6.5501 | 6.7279 |
| (0, 0.5, 0.25) | 3.0012 | 3.5371 | 3.8167 | 6.3921 | 6.5669 | 6.7828 |
| (0, 0.5, 0) | 2.9987 | 3.5344 | 3.8144 | 6.4006 | 6.5747 | 6.7998 |

BoltzTraP2 returned 3.8909 eV for the valence band's top and 6.3112 eV for the conduction band's bottom. Their difference is a gap of 2.420 eV, against 2.445 eV in the run that relaxed the cell, which had rVV10 and other settings. A semilocal gap is too narrow, and a hybrid functional widens it by mixing in exact exchange. In separate runs in our DFT code, the dielectric-dependent hybrid of r²SCAN made this state's gap 1.829 eV wider than r²SCAN did, so for transport the two sides were moved that much further apart. That matters only for carriers that heat excites across it, and leaves the masses as they are.

A series can swing between its points, so 40 further k-points beside the edges were calculated and kept out of the fit:

| k | V1 calculated | V1 fitted | C1 calculated | C1 fitted |
| --- | --- | --- | --- | --- |
| (−0.012, 0.005, 0.007) | 3.8893 | 3.8893 | 6.4356 | 6.4356 |
| (−0.009, 0.027, −0.039) | 3.8890 | 3.8890 | 6.4344 | 6.4345 |
| (0.032, −0.079, −0.024) | 3.8865 | 3.8865 | 6.4243 | 6.4267 |
| (0.059, −0.021, −0.102) | 3.8885 | 3.8885 | 6.4317 | 6.4319 |
| (−0.012, 0.005, 0.257) | 3.8902 | 3.8903 | 6.4346 | 6.4347 |
| (−0.009, 0.027, 0.211) | 3.8895 | 3.8895 | 6.4329 | 6.4339 |
| (0.032, −0.079, 0.226) | 3.8875 | 3.8875 | 6.4269 | 6.4262 |
| (0.059, −0.021, 0.148) | 3.8881 | 3.8881 | 6.4325 | 6.4311 |
| (−0.012, 0.005, −0.493) | 3.8909 | 3.8908 | 6.4355 | 6.4355 |
| (−0.009, 0.027, 0.461) | 3.8905 | 3.8905 | 6.4347 | 6.4349 |
| (0.032, −0.079, 0.476) | 3.8883 | 3.8883 | 6.4295 | 6.4296 |
| (0.059, −0.021, 0.398) | 3.8894 | 3.8893 | 6.4333 | 6.4326 |
| (0.155, −0.162, −0.493) | 3.8821 | 3.8821 | 6.4067 | 6.4068 |
| (0.158, −0.139, 0.461) | 3.8832 | 3.8832 | 6.4086 | 6.4087 |
| (0.199, −0.246, 0.476) | 3.8731 | 3.8731 | 6.3852 | 6.3851 |
| (0.226, −0.188, 0.398) | 3.8763 | 3.8763 | 6.3855 | 6.3857 |
| (0.155, −0.162, −0.243) | 3.8813 | 3.8813 | 6.4044 | 6.4045 |
| (0.158, −0.139, −0.289) | 3.8830 | 3.8830 | 6.4082 | 6.4087 |
| (0.199, −0.246, −0.274) | 3.8723 | 3.8723 | 6.3894 | 6.3885 |
| (0.226, −0.188, −0.352) | 3.8769 | 3.8769 | 6.3913 | 6.3911 |
| (0.488, 0.338, 0.007) | 3.8416 | 3.8416 | 6.3232 | 6.3233 |
| (0.491, 0.361, −0.039) | 3.8435 | 3.8435 | 6.3207 | 6.3207 |
| (−0.468, 0.254, −0.024) | 3.8430 | 3.8430 | 6.3342 | 6.3340 |
| (−0.441, 0.312, −0.102) | 3.8500 | 3.8499 | 6.3252 | 6.3244 |
| (0.488, 0.338, 0.257) | 3.8429 | 3.8429 | 6.3296 | 6.3297 |
| (0.491, 0.361, 0.211) | 3.8443 | 3.8443 | 6.3244 | 6.3248 |
| (−0.468, 0.254, 0.226) | 3.8440 | 3.8440 | 6.3398 | 6.3383 |
| (−0.441, 0.312, 0.148) | 3.8503 | 3.8503 | 6.3277 | 6.3273 |
| (0.488, −0.495, 0.007) | 3.8482 | 3.8482 | 6.3112 | 6.3112 |
| (0.491, −0.472, −0.039) | 3.8483 | 3.8483 | 6.3116 | 6.3117 |
| (−0.468, 0.421, −0.024) | 3.8490 | 3.8489 | 6.3134 | 6.3135 |
| (−0.441, 0.479, −0.102) | 3.8483 | 3.8483 | 6.3143 | 6.3145 |
| (0.488, −0.495, 0.257) | 3.8501 | 3.8501 | 6.3196 | 6.3196 |
| (0.491, −0.472, 0.211) | 3.8497 | 3.8497 | 6.3177 | 6.3177 |
| (−0.468, 0.421, 0.226) | 3.8505 | 3.8505 | 6.3213 | 6.3217 |
| (−0.441, 0.479, 0.148) | 3.8491 | 3.8491 | 6.3195 | 6.3197 |
| (0.488, −0.495, −0.493) | 3.8521 | 3.8521 | 6.3285 | 6.3285 |
| (0.491, −0.472, 0.461) | 3.8520 | 3.8521 | 6.3284 | 6.3284 |
| (−0.468, 0.421, 0.476) | 3.8527 | 3.8526 | 6.3309 | 6.3311 |
| (−0.441, 0.479, 0.398) | 3.8517 | 3.8517 | 6.3306 | 6.3307 |

Over all the bands, weighted by how near each level is to its edge, the root mean square miss is 0.9 meV. The series doesn't overshoot the calculated edges.

### Valleys and band edges

A valley is a minimum of a band's distance from the gap. Minima with a barrier of under 15 meV between them count as one valley, which is placed at a point of symmetry if it holds one, and its depth is that of its lowest point. These lie within 0.3 eV of their edge. Copies are those that symmetry makes, less any that are joined in that way, and more copies or bands hold more carriers at the same energy.

| Carriers | k | Depth (eV) | Copies | Bands |
| --- | --- | --- | --- | --- |
| holes | (0, 0, 0.5) | 0.000 | 1 | 1 |
| electrons | (0.5, 0.5, 0) | 0.000 | 1 | 1 |
| electrons | (−0.271, 0.083, −0.194) | 0.274 | 2 | 1 |

The highest valence band is 0.08 eV wide among the calculated points, and the lowest conduction band 0.12 eV.

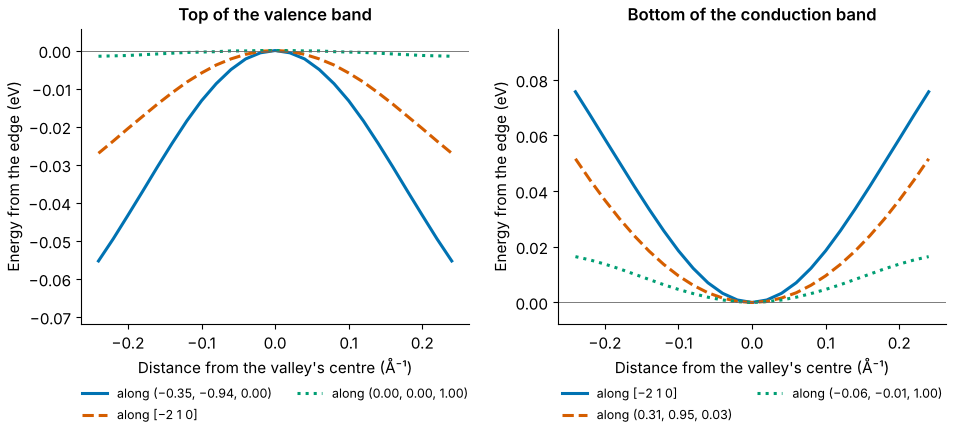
The interpolated bands of KRbTa3AuO9 (F1) near each edge, in r²SCAN, along the three principal axes of that side's conductivity. Thick lines are the band at the edge, and thin ones any of the next three that come into view. The two panels have their own scales.

The band at the holes' edge, in eV from that edge, through k = (0, 0, 0.5):

| Distance (Å⁻¹) | Along (−0.35, −0.94, 0.00) | Along [−2 1 0] | Along (0.00, 0.00, 1.00) |
| --- | --- | --- | --- |
| −0.24 | −0.0553 | −0.0270 | −0.0015 |
| −0.22 | −0.0495 | −0.0238 | −0.0014 |
| −0.20 | −0.0433 | −0.0205 | −0.0013 |
| −0.18 | −0.0370 | −0.0173 | −0.0011 |
| −0.16 | −0.0306 | −0.0141 | −0.0009 |
| −0.14 | −0.0244 | −0.0111 | −0.0007 |
| −0.12 | −0.0185 | −0.0083 | −0.0005 |
| −0.10 | −0.0132 | −0.0059 | −0.0004 |
| −0.08 | −0.0087 | −0.0038 | −0.0003 |
| −0.06 | −0.0050 | −0.0022 | −0.0001 |
| −0.04 | −0.0022 | −0.0010 | −0.0001 |
| −0.02 | −0.0006 | −0.0002 | 0.0000 |
| 0.00 | 0.0000 | 0.0000 | 0.0000 |
| 0.02 | −0.0006 | −0.0002 | 0.0000 |
| 0.04 | −0.0022 | −0.0010 | −0.0001 |
| 0.06 | −0.0050 | −0.0022 | −0.0001 |
| 0.08 | −0.0087 | −0.0038 | −0.0003 |
| 0.10 | −0.0132 | −0.0059 | −0.0004 |
| 0.12 | −0.0185 | −0.0083 | −0.0005 |
| 0.14 | −0.0244 | −0.0111 | −0.0007 |
| 0.16 | −0.0306 | −0.0141 | −0.0009 |
| 0.18 | −0.0370 | −0.0173 | −0.0011 |
| 0.20 | −0.0433 | −0.0205 | −0.0013 |
| 0.22 | −0.0495 | −0.0238 | −0.0014 |
| 0.24 | −0.0553 | −0.0270 | −0.0015 |

Its rise is its mean move away from the gap at ±0.04 Å⁻¹, and a parabola has m/mₑ = 3.81 eV Å² × k² over that rise. These masses are the fitted series' at this one point, and the next section's average over all the warm carriers.

| Along | Rise (meV) | Mass (mₑ) |
| --- | --- | --- |
| (−0.35, −0.94, 0.00) | 2.20 | 2.8 |
| [−2 1 0] | 1.00 | 6.1 |
| (0.00, 0.00, 1.00) | 0.10 | flat |

The band at the electrons' edge, in eV from that edge, through k = (0.5, 0.5, 0):

| Distance (Å⁻¹) | Along [−2 1 0] | Along (0.31, 0.95, 0.03) | Along (−0.06, −0.01, 1.00) |
| --- | --- | --- | --- |
| −0.24 | 0.0757 | 0.0516 | 0.0164 |
| −0.22 | 0.0673 | 0.0439 | 0.0152 |
| −0.20 | 0.0587 | 0.0367 | 0.0137 |
| −0.18 | 0.0502 | 0.0300 | 0.0120 |
| −0.16 | 0.0417 | 0.0239 | 0.0101 |
| −0.14 | 0.0335 | 0.0184 | 0.0082 |
| −0.12 | 0.0257 | 0.0136 | 0.0063 |
| −0.10 | 0.0185 | 0.0095 | 0.0046 |
| −0.08 | 0.0122 | 0.0061 | 0.0031 |
| −0.06 | 0.0070 | 0.0034 | 0.0018 |
| −0.04 | 0.0032 | 0.0015 | 0.0008 |
| −0.02 | 0.0008 | 0.0003 | 0.0002 |
| 0.00 | −0.0001 | −0.0001 | −0.0001 |
| 0.02 | 0.0008 | 0.0003 | 0.0002 |
| 0.04 | 0.0032 | 0.0015 | 0.0008 |
| 0.06 | 0.0070 | 0.0034 | 0.0018 |
| 0.08 | 0.0122 | 0.0061 | 0.0031 |
| 0.10 | 0.0185 | 0.0095 | 0.0046 |
| 0.12 | 0.0257 | 0.0136 | 0.0063 |
| 0.14 | 0.0335 | 0.0184 | 0.0082 |
| 0.16 | 0.0417 | 0.0239 | 0.0101 |
| 0.18 | 0.0502 | 0.0300 | 0.0120 |
| 0.20 | 0.0587 | 0.0367 | 0.0137 |
| 0.22 | 0.0673 | 0.0439 | 0.0152 |
| 0.24 | 0.0757 | 0.0516 | 0.0164 |

Its rises and masses are found in the same way. A rise that is smaller than the fit's miss gives only a rough mass.

| Along | Rise (meV) | Mass (mₑ) |
| --- | --- | --- |
| [−2 1 0] | 3.30 | 1.8 |
| (0.31, 0.95, 0.03) | 1.60 | 3.8 |
| (−0.06, −0.01, 1.00) | 0.90 | 6.8 |

### Effective masses

The mass that counts for conduction averages over every valley and band that the carriers occupy. With one time τ between collisions, σ = ne²τ/m, so the calculated σ/τ and n give the tensor 1/m without any knowledge of τ.

For holes at 300 K, BoltzTraP2 returned these densities and conductivities, with σ/τ in 10¹⁶ S/(m s):

| Fermi level into the band (eV) | Holes per cm³ | xx | xy | xz | yy | yz | zz |
| --- | --- | --- | --- | --- | --- | --- | --- |
| −0.280 | 1.04×10¹⁶ | 0.0018 | 0.0010 | 0.0000 | 0.0041 | 0.0000 | 0.0000 |
| −0.260 | 2.25×10¹⁶ | 0.0039 | 0.0022 | 0.0000 | 0.0090 | 0.0000 | 0.0001 |
| −0.240 | 4.88×10¹⁶ | 0.0085 | 0.0047 | 0.0000 | 0.0195 | −0.0001 | 0.0001 |
| −0.220 | 1.06×10¹⁷ | 0.0184 | 0.0102 | 0.0000 | 0.0422 | −0.0001 | 0.0002 |
| −0.200 | 2.29×10¹⁷ | 0.0398 | 0.0220 | 0.0000 | 0.0916 | −0.0002 | 0.0005 |
| −0.180 | 4.97×10¹⁷ | 0.0863 | 0.0477 | −0.0001 | 0.1984 | −0.0005 | 0.0011 |
| −0.160 | 1.08×10¹⁸ | 0.1869 | 0.1033 | −0.0002 | 0.4297 | −0.0011 | 0.0025 |
| −0.140 | 2.33×10¹⁸ | 0.4044 | 0.2237 | −0.0003 | 0.9298 | −0.0024 | 0.0054 |
| −0.120 | 5.05×10¹⁸ | 0.8731 | 0.4833 | −0.0007 | 2.0080 | −0.0052 | 0.0116 |
| −0.100 | 1.09×10¹⁹ | 1.8762 | 1.0407 | −0.0015 | 4.3182 | −0.0112 | 0.0250 |
| −0.080 | 2.34×10¹⁹ | 3.9925 | 2.2235 | −0.0031 | 9.2023 | −0.0237 | 0.0534 |
| −0.060 | 4.96×10¹⁹ | 8.3233 | 4.6748 | −0.0062 | 19.2427 | −0.0489 | 0.1121 |

Between those rows, the 1.0×10¹⁷ holes per cm³ of a net doping of 10¹⁷ have this σ/τ, in the same unit:

```
    0.017356     0.009593    -0.000014
    0.009593     0.039897    -0.000104
   -0.000014    -0.000104     0.000231
```

Dividing by ne²/mₑ = 0.2818, also in that unit, gives 1/m in 1/mₑ:

```
    0.06159     0.03404    -0.00005
    0.03404     0.14158    -0.00037
   -0.00005    -0.00037     0.00082
```

Its principal masses are 6.5 along (0.35, 0.94, 0.00), 20 along [2 −1 0] and over 30 along (0.00, 0.00, 1.00). The conductivity mass of grains side by side is their harmonic mean, 14.7 mₑ. The Fermi level lies 0.221 eV from the edge, inside the gap, where one parabolic band of free electrons would hold 4.77×10¹⁵ per cm³. The density-of-states mass is therefore (1.00×10¹⁷/4.77×10¹⁵)^(2/3) = 7.60 mₑ.

With four different tenths of the k-points left out of the fit, though never the two at the edges, the conductivity mass is 14.70, 14.71, 14.72 and 14.75. Its largest change, 0.044 mₑ, is taken as the error from the sampling.

For electrons at 300 K, BoltzTraP2 returned these densities and conductivities, with σ/τ in 10¹⁶ S/(m s):

| Fermi level into the band (eV) | Electrons per cm³ | xx | xy | xz | yy | yz | zz |
| --- | --- | --- | --- | --- | --- | --- | --- |
| −0.260 | 1.14×10¹⁶ | 0.0084 | −0.0010 | 0.0004 | 0.0058 | 0.0000 | 0.0008 |
| −0.240 | 2.46×10¹⁶ | 0.0181 | −0.0021 | 0.0009 | 0.0125 | 0.0000 | 0.0017 |
| −0.220 | 5.34×10¹⁶ | 0.0393 | −0.0045 | 0.0020 | 0.0270 | 0.0000 | 0.0036 |
| −0.200 | 1.16×10¹⁷ | 0.0852 | −0.0097 | 0.0043 | 0.0586 | 0.0000 | 0.0078 |
| −0.180 | 2.51×10¹⁷ | 0.1846 | −0.0211 | 0.0093 | 0.1269 | 0.0001 | 0.0169 |
| −0.160 | 5.43×10¹⁷ | 0.3998 | −0.0457 | 0.0201 | 0.2750 | 0.0002 | 0.0366 |
| −0.140 | 1.18×10¹⁸ | 0.8656 | −0.0990 | 0.0436 | 0.5955 | 0.0004 | 0.0793 |
| −0.120 | 2.54×10¹⁸ | 1.8712 | −0.2144 | 0.0941 | 1.2881 | 0.0009 | 0.1712 |
| −0.100 | 5.49×10¹⁸ | 4.0325 | −0.4639 | 0.2021 | 2.7795 | 0.0021 | 0.3682 |
| −0.080 | 1.18×10¹⁹ | 8.6325 | −1.0020 | 0.4301 | 5.9666 | 0.0052 | 0.7851 |
| −0.060 | 2.52×10¹⁹ | 18.2237 | −2.1555 | 0.8966 | 12.6697 | 0.0138 | 1.6434 |
| −0.040 | 5.26×10¹⁹ | 37.4055 | −4.5963 | 1.7939 | 26.3198 | 0.0401 | 3.3169 |

Between those rows, the 1.0×10¹⁷ electrons per cm³ of a net doping of 10¹⁷ have this σ/τ, in the same unit:

```
    0.073650    -0.008407     0.003711
   -0.008407     0.050645     0.000034
    0.003711     0.000034     0.006749
```

Dividing by ne²/mₑ = 0.2818, also in that unit, gives 1/m in 1/mₑ:

```
    0.26136    -0.02983     0.01317
   -0.02983     0.17972     0.00012
    0.01317     0.00012     0.02395
```

Its principal masses are 3.7 along [2 −1 0], 5.9 along (0.31, 0.95, 0.03) and over 30 along (−0.06, −0.01, 1.00). The conductivity mass of grains side by side is their harmonic mean, 6.45 mₑ. The Fermi level lies 0.204 eV from the edge, inside the gap, where one parabolic band of free electrons would hold 9.47×10¹⁵ per cm³. The density-of-states mass is therefore (1.00×10¹⁷/9.47×10¹⁵)^(2/3) = 4.81 mₑ.

With four different tenths of the k-points left out of the fit, though never the two at the edges, the conductivity mass is 6.447, 6.527, 6.480 and 6.450. Its largest change, 0.076 mₑ, is taken as the error from the sampling. BoltzTraP2's four fits and sums, for both carriers, took 8 s on 4 CPUs (AMD EPYC).

Hotter carriers reach further from the edge, where a band is no longer a parabola and other valleys begin:

| Carriers | T (K) | Lightest | Middle | Heaviest | Conductivity mass | Density-of-states mass |
| --- | --- | --- | --- | --- | --- | --- |
| holes | 300 | 6.49 | 20.4 | over 30 | 14.7 | 7.60 |
| holes | 600 | 12.5 | over 30 | over 30 | 29.1 | 5.77 |
| holes | 900 | 19.0 | over 30 | over 30 | over 30 | 4.57 |
| electrons | 300 | 3.68 | 5.88 | over 30 | 6.45 | 4.81 |
| electrons | 600 | 6.25 | 10.4 | over 30 | 11.2 | 4.47 |
| electrons | 900 | 8.15 | 15.8 | over 30 | 15.5 | 4.10 |

### Polarons

A carrier in a polar crystal polarises the ions round it, and drags that cloud along. The coupling comes from the gap between the electronic permittivity ε∞ and the static one ε₀, which were calculated with the infrared response:

```
    4.010    -0.037     0.024
   -0.037     3.900     0.019
    0.024     0.019     3.933
```

```
   19.310     1.033    -0.044
    1.033     9.968     3.198
   -0.044     3.198    14.738
```

For long waves along x, y and z the longitudinal modes are the zeros of ε(ω), and each contributes a part of 1/ε∞ − 1/ε₀, here divided by three for the mean over the directions. The strongest are:

| Wave along | Energy (meV) | Frequency (THz) | Part of 1/ε∞ − 1/ε₀ |
| --- | --- | --- | --- |
| x | 90.2 | 21.82 | 0.0155 |
| z | 112.6 | 27.23 | 0.0113 |
| z | 86.2 | 20.85 | 0.0085 |
| y | 110.1 | 26.63 | 0.0074 |
| y | 109.2 | 26.40 | 0.0059 |
| z | 82.8 | 20.01 | 0.0058 |
| x | 96.2 | 23.26 | 0.0056 |
| x | 69.9 | 16.89 | 0.0040 |
| y | 102.7 | 24.82 | 0.0040 |
| z | 61.9 | 14.96 | 0.0037 |
| x | 117.7 | 28.45 | 0.0035 |
| x | 114.3 | 27.64 | 0.0032 |
| z | 96.4 | 23.30 | 0.0029 |
| z | 81.1 | 19.61 | 0.0029 |
| x | 80.8 | 19.54 | 0.0029 |
| z | 45.6 | 11.02 | 0.0027 |
| y | 68.6 | 16.59 | 0.0024 |
| x | 50.9 | 12.32 | 0.0024 |
| x | 50.0 | 12.09 | 0.0022 |
| y | 76.7 | 18.55 | 0.0021 |
| x | 39.5 | 9.55 | 0.0021 |
| x | 82.3 | 19.90 | 0.0020 |
| y | 82.4 | 19.93 | 0.0020 |
| y | 98.0 | 23.68 | 0.0020 |
| x | 110.5 | 26.73 | 0.0020 |
| y | 78.8 | 19.06 | 0.0019 |
| y | 36.3 | 8.77 | 0.0018 |
| y | 44.6 | 10.78 | 0.0017 |
| z | 113.2 | 27.36 | 0.0017 |
| x | 76.5 | 18.49 | 0.0016 |

All of them add up to 0.1800. They are replaced by the one phonon that a slow carrier would absorb as often, which is 51.5 meV at 300 K.

For holes, with their conductivity mass at 300 K, Fröhlich's coupling is α = (1/ε∞ − 1/ε₀) √(m Ry/ħω) = 0.1800 × √(14.7 × 13.606/0.0515) = 11.22. Feynman's model ties the carrier by a spring to a second particle that stands for the cloud, and chooses its two frequencies v and w, in units of ω, to make the energy least. At 0 K they are 16.11 and 1.15, which binds the polaron by 836 meV. At 300 K the free energy is least for 19.01 and 1.45. The length √(ħ/mω) is 3.2 Å, so the radius is 3.2 × √(3v/(2(v² − w²))) = 0.89 Å. That is under 5 Å, no more than a few bonds, so the continuum fails: its binding isn't to be believed, and its mass and mobility aren't given. Such a carrier is likely to trap itself on one site and move by hopping.

For electrons, with their conductivity mass at 300 K, Fröhlich's coupling is α = (1/ε∞ − 1/ε₀) √(m Ry/ħω) = 0.1800 × √(6.45 × 13.606/0.0515) = 7.43. Feynman's model ties the carrier by a spring to a second particle that stands for the cloud, and chooses its two frequencies v and w, in units of ω, to make the energy least. At 0 K they are 6.51 and 1.51, which binds the polaron by 452 meV. At 300 K the free energy is least for 9.68 and 1.97. The length √(ħ/mω) is 4.8 Å, so the radius is 4.8 × √(3v/(2(v² − w²))) = 1.9 Å. That is under 5 Å, no more than a few bonds, so the continuum fails: its binding isn't to be believed, and its mass and mobility aren't given. Such a carrier is likely to trap itself on one site and move by hopping.

| Carriers | T (K) | Phonon (meV) | α | v | w | Radius (Å) |
| --- | --- | --- | --- | --- | --- | --- |
| holes | 300 | 51.5 | 11.22 | 19.01 | 1.45 | 0.89 |
| holes | 600 | 56.5 | 10.71 | 19.45 | 2.63 | 0.85 |
| holes | 900 | 57.3 | 10.64 | 21.61 | 4.46 | 0.81 |
| electrons | 300 | 51.5 | 7.43 | 9.68 | 1.97 | 1.9 |
| electrons | 600 | 56.5 | 7.10 | 11.69 | 3.84 | 1.7 |
| electrons | 900 | 57.3 | 7.05 | 14.61 | 6.16 | 1.6 |

The model takes one round, parabolic band, with its mass at 300 K in every row, and one phonon, and leaves out the short-range pull of the lattice, which can trap a carrier even where the radius is large.

### The undoped crystal, and its dopants

A band holds carriers as N = 2(m kT/2πħ²)^(3/2) levels at its edge would, with m the density-of-states mass above. Heat then excites nᵢ = √(N_c N_v) exp(−E_g/2kT) of each kind. The gap is 2.420 + 1.829 = 4.249 eV, with the correction from the dielectric-dependent hybrid of r²SCAN, and is kept at its value for atoms at rest. Hybrids differ in how much exact exchange they mix in, and so in the gap. In the calculation of this polymorph's optics, HSE06 widens it by 3.195 − 2.445 = 0.750 eV. That would multiply nᵢ at 300 K by exp((1.829 − 0.750) eV/2kT), which is about 1.2×10⁹, and shows how uncertain nᵢ is.

| T (K) | N_c (per cm³) | N_v (per cm³) | E_g/2kT | nᵢ (per cm³) | Fermi level above the valence top (eV) |
| --- | --- | --- | --- | --- | --- |
| 300 | 2.65×10²⁰ | 5.26×10²⁰ | 82.18 | 7.58×10⁻¹⁶ | 2.133 |
| 600 | 6.71×10²⁰ | 9.83×10²⁰ | 41.09 | 1160 | 2.135 |
| 900 | 1.08×10²¹ | 1.27×10²¹ | 27.39 | 1.49×10⁹ | 2.131 |

A singly charged acceptor that kept the band's shape would hold one of its holes as a hydrogen atom does. With the mean static permittivity of 14.67, it is bound by 13.606 eV × 14.7/14.67² = 930 meV, at a radius of 0.529 Å × 14.67/14.7 = 0.53 Å. That is under 5 Å, too small for this picture, so the real level depends on the dopant and is likely to be deep.

A singly charged donor that kept the band's shape would hold one of its electrons as a hydrogen atom does. With the mean static permittivity of 14.67, it is bound by 13.606 eV × 6.45/14.67² = 408 meV, at a radius of 0.529 Å × 14.67/6.45 = 1.2 Å. That is under 5 Å, too small for this picture, so the real level depends on the dopant and is likely to be deep.

### Limits

A mass's error bar is its largest change when a tenth of the k-points is left out of the fit. That covers the sampling alone, and not the functional or the model. Spin–orbit coupling is left out of F1-1, though heavy elements make up much of a band edge in the run that relaxed the cell, so that side's mass is uncertain. No Boltzmann mobility is given for holes. The holes' conductivity mass is over 3 electron masses, so they would go only about an atomic spacing between collisions, and band transport doesn't describe them. No Boltzmann mobility is given for electrons. The electrons' conductivity mass is over 3 electron masses, so they would go only about an atomic spacing between collisions, and band transport doesn't describe them. Whether the crystal can be doped is a question for its defects.
